# Thermoelectric transport: Ba5VSe4N2, polymorph S3

The bands are VASP's, in r²SCAN, with a Hubbard U where the polymorph has one.

The nominal charges in Ba5VSe4N2 are Ba +2, V +4, Se -2 and N -3.

## Thermoelectric transport in Ba5VSe4N2 (S3)

The values are those of state S3, which stands for the polymorph. The bands, and any rates of scattering, are those of the calculation of the carriers.

### From the bands alone

The Seebeck coefficient S is the mean entropy that a carrier takes with it, over its charge. It depends on how the time between collisions changes with energy, and not on its size, so with few carriers, all of one kind, the bands nearly settle it. Rigid bands are filled to each doping. Two simple models show how much it hangs on the scattering: one time for all carriers, and a rate in proportion to the density of states, as sound waves give. σ/τ is the conductivity for each second of that one time. A mean S is tr(σS)/tr σ, in which each direction counts by its conductivity, so off-diagonal terms can put it outside the three entries shown. The second model's rate can turn the sign of S, which is that model's doing and no prediction. Where heat excites about as many carriers as the doping gives, electrons and holes cancel in S, which then hangs on the gap and on the ratio of their times.

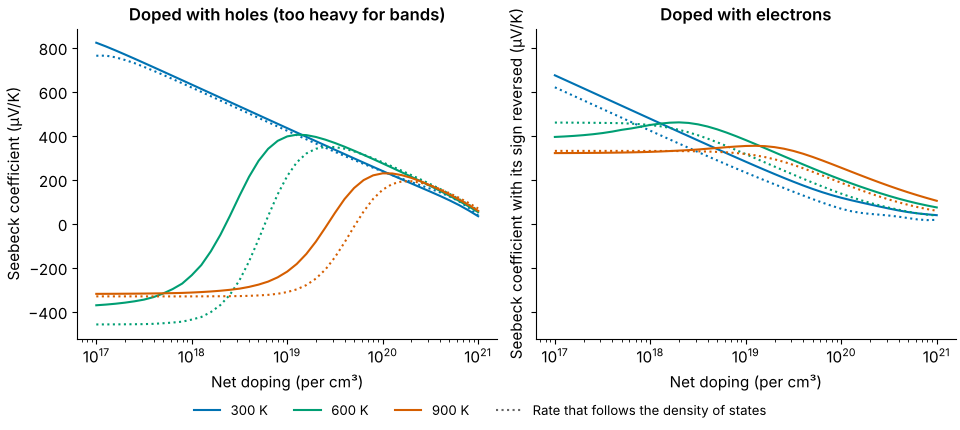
The Seebeck coefficient of Ba5VSe4N2 (S3) from its bands alone, for grains side by side. Solid lines give every carrier the same time between collisions, and dotted ones a rate of scattering in proportion to the density of states. Where the carriers are too heavy for bands, the values are only formal.

With holes, which are too heavy for band transport, so that these are formal values, BoltzTraP2's sums give the following, with S in μV/K:

| T (K) | Net doping per cm³ | Fermi level into the band (eV) | S xx | S yy | S zz | Mean S | Mean S in the second model | σ/τ (S/(m s)) |
| --- | --- | --- | --- | --- | --- | --- | --- | --- |
| 300 | 10¹⁷ | −0.194 | +678 | +831 | +780 | +822 | +763 | 7.38×10¹⁴ |
| 300 | 3×10¹⁷ | −0.165 | +641 | +740 | +712 | +735 | +716 | 2.20×10¹⁵ |
| 300 | 10¹⁸ | −0.134 | +544 | +637 | +612 | +632 | +618 | 7.34×10¹⁵ |
| 300 | 3×10¹⁸ | −0.105 | +450 | +542 | +517 | +537 | +524 | 2.20×10¹⁶ |
| 300 | 10¹⁹ | −0.074 | +347 | +439 | +414 | +434 | +422 | 7.31×10¹⁶ |
| 300 | 3×10¹⁹ | −0.045 | +253 | +345 | +319 | +340 | +330 | 2.17×10¹⁷ |
| 300 | 10²⁰ | −0.010 | +152 | +243 | +216 | +239 | +237 | 7.03×10¹⁷ |
| 300 | 3×10²⁰ | +0.029 | +69 | +153 | +124 | +149 | +162 | 1.98×10¹⁸ |
| 300 | 10²¹ | +0.110 | +30 | +31 | +61 | +34 | +38 | 5.71×10¹⁸ |
| 600 | 10¹⁷ | −0.306 | −547 | −198 | −514 | −371 | −458 | 4.22×10¹⁶ |
| 600 | 3×10¹⁷ | −0.301 | −552 | −158 | −511 | −347 | −457 | 3.97×10¹⁶ |
| 600 | 10¹⁸ | −0.285 | −562 | 0 | −483 | −234 | −436 | 3.41×10¹⁶ |
| 600 | 3×10¹⁸ | −0.250 | −535 | +309 | −294 | +107 | −275 | 3.22×10¹⁶ |
| 600 | 10¹⁹ | −0.193 | −165 | +437 | +223 | +396 | +216 | 6.48×10¹⁶ |
| 600 | 3×10¹⁹ | −0.136 | +204 | +375 | +350 | +370 | +349 | 1.81×10¹⁷ |
| 600 | 10²⁰ | −0.070 | +210 | +273 | +280 | +274 | +279 | 5.89×10¹⁷ |
| 600 | 3×10²⁰ | −0.002 | +130 | +174 | +192 | +176 | +184 | 1.69×10¹⁸ |
| 600 | 10²¹ | +0.109 | +39 | +45 | +101 | +52 | +60 | 4.55×10¹⁸ |
| 900 | 10¹⁷ | −0.323 | −415 | −219 | −404 | −319 | −331 | 3.72×10¹⁷ |
| 900 | 3×10¹⁷ | −0.322 | −416 | −216 | −405 | −318 | −331 | 3.69×10¹⁷ |
| 900 | 10¹⁸ | −0.319 | −418 | −207 | −405 | −313 | −331 | 3.60×10¹⁷ |
| 900 | 3×10¹⁸ | −0.311 | −425 | −177 | −404 | −297 | −329 | 3.37×10¹⁷ |
| 900 | 10¹⁹ | −0.285 | −443 | −60 | −388 | −218 | −311 | 2.82×10¹⁷ |
| 900 | 3×10¹⁹ | −0.229 | −446 | +175 | −242 | +34 | −167 | 2.63×10¹⁷ |
| 900 | 10²⁰ | −0.139 | −211 | +253 | +135 | +229 | +154 | 5.26×10¹⁷ |
| 900 | 3×10²⁰ | −0.042 | +57 | +177 | +192 | +178 | +177 | 1.41×10¹⁸ |
| 900 | 10²¹ | +0.101 | +35 | +50 | +100 | +58 | +69 | 3.68×10¹⁸ |

With four different tenths of the k-points left out of the fit, the mean S at 300 K and 10¹⁹ holes per cm³ is +433.8, +433.9, +433.8 and +434.0.

With electrons, BoltzTraP2's sums give the following, with S in μV/K:

| T (K) | Net doping per cm³ | Fermi level into the band (eV) | S xx | S yy | S zz | Mean S | Mean S in the second model | σ/τ (S/(m s)) |
| --- | --- | --- | --- | --- | --- | --- | --- | --- |
| 300 | 10¹⁷ | −0.136 | −673 | −676 | −673 | −674 | −619 | 3.55×10¹⁵ |
| 300 | 3×10¹⁷ | −0.107 | −579 | −582 | −579 | −580 | −525 | 1.06×10¹⁶ |
| 300 | 10¹⁸ | −0.076 | −475 | −479 | −475 | −476 | −422 | 3.54×10¹⁶ |
| 300 | 3×10¹⁸ | −0.047 | −381 | −385 | −381 | −382 | −330 | 1.06×10¹⁷ |
| 300 | 10¹⁹ | −0.012 | −280 | −284 | −280 | −281 | −232 | 3.51×10¹⁷ |
| 300 | 3×10¹⁹ | +0.024 | −192 | −197 | −192 | −194 | −148 | 1.04×10¹⁸ |
| 300 | 10²⁰ | +0.082 | −111 | −120 | −117 | −117 | −67 | 3.37×10¹⁸ |
| 300 | 3×10²⁰ | +0.168 | −59 | −74 | −71 | −70 | −38 | 9.85×10¹⁸ |
| 300 | 10²¹ | +0.329 | −26 | −43 | −37 | −38 | −17 | 2.96×10¹⁹ |
| 600 | 10¹⁷ | −0.205 | −542 | −239 | −517 | −394 | −459 | 4.48×10¹⁶ |
| 600 | 3×10¹⁷ | −0.200 | −536 | −271 | −516 | −410 | −458 | 4.80×10¹⁶ |
| 600 | 10¹⁸ | −0.184 | −515 | −362 | −510 | −448 | −448 | 6.15×10¹⁶ |
| 600 | 3×10¹⁸ | −0.149 | −461 | −431 | −469 | −453 | −405 | 1.15×10¹⁷ |
| 600 | 10¹⁹ | −0.090 | −368 | −383 | −380 | −380 | −316 | 3.40×10¹⁷ |
| 600 | 3×10¹⁹ | −0.028 | −277 | −298 | −291 | −292 | −226 | 1.00×10¹⁸ |
| 600 | 10²⁰ | +0.051 | −183 | −207 | −199 | −200 | −136 | 3.29×10¹⁸ |
| 600 | 3×10²⁰ | +0.150 | −109 | −137 | −129 | −129 | −75 | 9.57×10¹⁸ |
| 600 | 10²¹ | +0.319 | −51 | −82 | −72 | −74 | −37 | 2.94×10¹⁹ |
| 900 | 10¹⁷ | −0.192 | −414 | −221 | −404 | −320 | −331 | 3.75×10¹⁷ |
| 900 | 3×10¹⁷ | −0.191 | −414 | −224 | −404 | −322 | −330 | 3.77×10¹⁷ |
| 900 | 10¹⁸ | −0.188 | −411 | −233 | −404 | −326 | −330 | 3.87×10¹⁷ |
| 900 | 3×10¹⁸ | −0.181 | −404 | −256 | −402 | −336 | −329 | 4.18×10¹⁷ |
| 900 | 10¹⁹ | −0.154 | −379 | −309 | −388 | −353 | −316 | 5.50×10¹⁷ |
| 900 | 3×10¹⁹ | −0.096 | −322 | −329 | −341 | −333 | −270 | 1.07×10¹⁸ |
| 900 | 10²⁰ | +0.003 | −231 | −263 | −254 | −254 | −185 | 3.20×10¹⁸ |
| 900 | 3×10²⁰ | +0.120 | −150 | −185 | −174 | −175 | −112 | 9.28×10¹⁸ |
| 900 | 10²¹ | +0.303 | −81 | −112 | −102 | −104 | −58 | 2.89×10¹⁹ |

With four different tenths of the k-points left out of the fit, the mean S at 300 K and 10¹⁹ electrons per cm³ is −282.0, −281.9, −281.1 and −281.3.

### Limits

The error bar on a Seebeck coefficient from the bands alone is its largest change when a tenth of the k-points is left out of the fit. That covers the sampling alone, and not the functional or the model. Two of the holes' bands meet within 0.1 eV of the edge. The series rounds such a crossing, which can move the mass by more than its error bar. Spin–orbit coupling is left out of S3, though heavy elements make up much of a band edge in the run that relaxed the cell, so that side's mass is uncertain. U − J is 1.8 eV on V d, as fixed by matching HSE06's moment in this compound. The moments were started parallel, as in the lowest of the calculated orders, and the cell ended with 2.0 μB. That state is kept at every temperature. That parts the two spins' edges by over 1.2 eV for holes and 9 meV for electrons. Once heat disorders the moments both spins would count alike, which can double a band's effective density of states and add up to (k/e) ln 2 to the size of its Seebeck coefficient. Any open shell's filling is the one in which the run settled, and wasn't compared with others. No power factor is given. Moments that heat has disordered would scatter the carriers and change their bands, which this calculation leaves out. The holes are so heavy that they may hop, and the Seebeck coefficient of a band then doesn't apply. The bands are taken as rigid, and as they are at 0 K. Whether the crystal can be doped so far, or survives these temperatures, isn't decided here.
